# The orderings of TaVAu2O6 on framework F3

The nominal charges in TaVAu2O6 are Ta +5, V +5, Au +1 and O -2. This lists ways in which its elements can be arranged on one framework, each relaxed, atoms and cell together. These energies come from a learned interatomic potential, not from DFT, and are for static structures at zero pressure.

Framework F3 was taken from state S4. In its cell of 40 atoms, V and Ta share sites, which gives 70 arrangements. With the shared sites taken as alike it has space group C2, and 2 symmetry operations map the cell on itself. Symmetry leaves 38 distinct ones, and all were relaxed.

The mean cell, in Å and degrees: a 5.282, b 5.761, c 17.504, α 94.7, β 98.7, γ 90.0
Its other atoms, in fractional coordinates:
Au 0.740 0.378 0.501
Au 0.121 0.752 0.007
Au 0.611 0.500 0.000
Au 0.246 0.126 0.493
Au 0.753 0.874 0.506
Au 0.114 0.248 0.993
Au 0.611 0.999 0.000
Au 0.238 0.622 0.499
O 0.244 0.654 0.616
O 0.233 0.783 0.122
O 0.189 0.439 0.748
O 0.440 0.063 0.251
O 0.628 0.346 0.385
O 0.557 0.978 0.879
O 0.148 0.278 0.108
O 0.811 0.414 0.622
O 0.178 0.104 0.375
O 0.557 0.459 0.879
O 0.113 0.218 0.879
O 0.713 0.847 0.390
O 0.803 0.894 0.625
O 0.676 0.543 0.121
O 0.676 0.020 0.121
O 0.188 0.936 0.749
O 0.322 0.153 0.610
O 0.885 0.812 0.247
O 0.736 0.683 0.749
O 0.988 0.318 0.252
O 0.189 0.587 0.378
O 0.038 0.722 0.892
O 0.442 0.561 0.251
O 0.638 0.188 0.753
The shared sites:
1 0.870 0.290 0.153
2 0.052 0.667 0.688
3 0.644 0.165 0.654
4 0.508 0.803 0.189
5 0.321 0.198 0.811
6 0.989 0.835 0.346
7 0.363 0.334 0.312
8 0.720 0.710 0.847

Each line gives the elements on the shared sites in that order, the space group before relaxing if it isn't P1, the number of arrangements that symmetry makes the same as this one, the relaxed volume in Å³/atom, and the energy in meV per atom above the lowest state of TaVAu2O6 that the search found. 

Ta V Ta V Ta V V Ta, ×2, 13.08, +105.1
V Ta Ta V Ta V Ta V, ×2, 13.18, +36.4
Ta Ta V V Ta Ta V V, ×2, 13.08, +69.3
V Ta Ta V Ta Ta V V, ×2, 13.19, +69.8
Ta Ta Ta V V V V Ta, ×2, 13.10, +103.5
V Ta Ta Ta Ta V V V, ×2, 13.15, +37.7
V Ta V Ta V Ta V Ta, ×2, 13.09, +69.4
Ta Ta V Ta Ta V V V, ×2, 13.16, +38.7
V Ta V Ta V V Ta Ta, ×2, 13.18, +34.9
V V Ta Ta V Ta V Ta, ×2, 12.99, +104.5
Ta V Ta Ta Ta V V V, ×2, 13.09, +74.1
Ta Ta Ta Ta V V V V, ×2, 13.10, +75.5
Ta Ta Ta V V Ta V V, ×2, 13.09, +105.9
V Ta Ta V Ta V V Ta, ×2, 13.19, +67.8
Ta Ta V V Ta V V Ta, ×2, 13.19, +69.3
Ta Ta Ta V V V Ta V, ×2, 13.11, +71.4
V Ta Ta Ta V V Ta V, ×2, 13.18, +37.3
Ta V Ta Ta V V V Ta, ×2, 13.02, +107.0
Ta Ta V Ta V V Ta V, ×2, 13.19, +35.9
V V Ta Ta Ta Ta V V, C2, ×1, 13.07, +71.6
V Ta Ta Ta V Ta V V, ×2, 13.09, +72.3
V Ta V Ta Ta V V Ta, ×2, 13.17, +36.9
Ta Ta V Ta V Ta V V, ×2, 13.09, +71.4
Ta V Ta V V Ta V Ta, C2, ×1, 12.99, +137.6
V Ta Ta V V Ta Ta V, C2, ×1, 13.11, +74.1
V Ta Ta V V V Ta Ta, ×2, 13.11, +70.0
Ta Ta V V V V Ta Ta, C2, ×1, 13.12, +68.4
Ta Ta Ta V Ta V V V, ×2, 13.17, +70.9
V Ta Ta V V Ta V Ta, ×2, 13.11, +103.2
Ta Ta V V V Ta V Ta, ×2, 13.03, +102.6
Ta Ta V Ta V V V Ta, ×2, 13.10, +71.9
V Ta V Ta Ta Ta V V, ×2, 13.17, +36.0
Ta V Ta Ta V V Ta V, ×2, 13.20, +69.2
V Ta Ta Ta V V V Ta, ×2, 13.08, +71.0
V V Ta Ta Ta V V Ta, ×2, 13.07, +72.9
V Ta V Ta Ta V Ta V, C2, ×1, 13.25, +0.9
Ta V Ta Ta V Ta V V, ×2, 13.09, +105.2
Ta V V Ta Ta V V Ta, C2, ×1, 13.08, +75.9

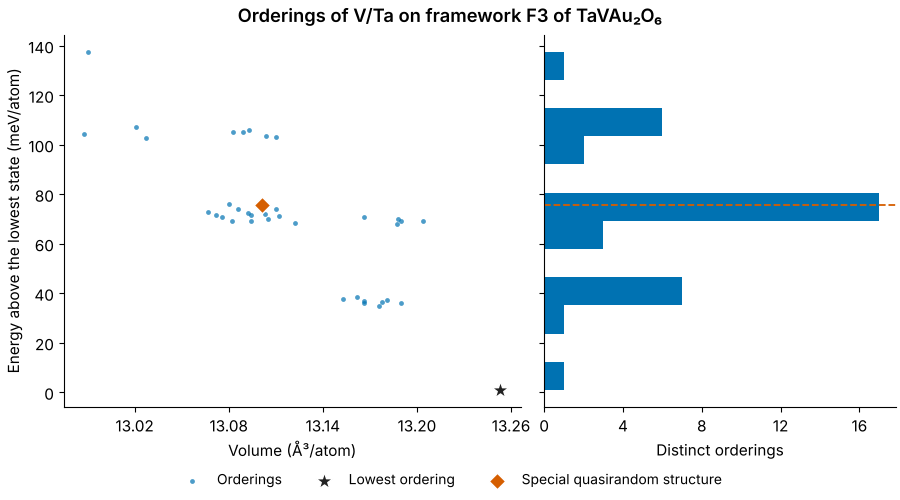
The 38 distinct orderings of V/Ta in the 40-atom cell of framework F3 lie from +0.9 to +137.6 meV/atom once relaxed. The special quasirandom structure lies at +75.5. The mean over all arrangements is +70.9.
